# Piezoelectricity, polarisation and second harmonics: RbCu2BO3, polymorph S3

The nominal charges in RbCu2BO3 are Rb +1, Cu +1, B +3 and O -2.

## Strained cells

The point group 222 has no inversion centre, so a strain can polarise the crystal. The relaxed cell was strained in each of the six ways, in both senses, with the atoms held at their fractional places. Each cell gave its polarisation as a Berry phase, its stress and its forces, in r²SCAN+rVV10 in our DFT code, on a mesh of 5×5×4 k-points. Shears are engineering strains, and a positive stress is a tension. The phases are along the cell's three vectors, in cycles, and only their changes mean anything. For each cell our DFT code printed the axis, the mesh, and the electronic, ionic and total phases, and returned the stress in GPa, as xx, yy, zz, yz, xz and xy, and the forces in eV/Å:

```
strain xx +1%
b1 5×5×4 0.00000000 136.00000000 136.00000000
b2 5×5×4 -0.00000000 136.00000000 136.00000000
b3 5×5×4 0.00000000 117.00000000 117.00000000
stress 0.4258 0.2180 0.2087 0.0000 0.0000 0.0000
B1 0.00725 -0.02277 0.00141
B2 0.00725 0.02277 -0.00141
B3 -0.00725 0.02277 0.00141
B4 -0.00725 -0.02277 -0.00141
O1 -0.00162 -0.01503 -0.00922
O2 -0.00162 0.01503 0.00922
O3 0.01938 -0.00297 0.00914
O4 -0.00578 0.01832 0.01068
O5 -0.00578 -0.01832 -0.01068
O6 0.01938 0.00297 -0.00914
O7 -0.01938 0.00297 0.00914
O8 0.00578 -0.01832 0.01068
O9 -0.01938 -0.00297 -0.00914
O10 0.00578 0.01832 -0.01068
O11 0.00162 0.01503 -0.00922
O12 0.00162 -0.01503 0.00922
Cu1 -0.00454 0.00000 0.00000
Cu2 -0.00200 0.00000 0.00000
Cu3 0.00454 0.00000 0.00000
Cu4 0.00200 0.00000 0.00000
Cu5 0.01760 0.01498 0.00411
Cu6 0.01760 -0.01498 -0.00411
Cu7 -0.01760 -0.01498 0.00411
Cu8 -0.01760 0.01498 -0.00411
Rb1 -0.01301 -0.01377 -0.00859
Rb2 0.01301 0.01377 -0.00859
Rb3 0.01301 -0.01377 0.00859
Rb4 -0.01301 0.01377 0.00859

strain xx -1%
b1 5×5×4 -0.00000000 136.00000000 136.00000000
b2 5×5×4 0.00000000 136.00000000 136.00000000
b3 5×5×4 0.00000000 117.00000000 117.00000000
stress -0.4445 -0.2475 -0.2325 0.0000 0.0000 0.0000
B1 -0.00635 0.02255 -0.00034
B2 -0.00635 -0.02255 0.00034
B3 0.00635 -0.02255 -0.00034
B4 0.00635 0.02255 0.00034
O1 0.00449 0.01239 0.01042
O2 0.00449 -0.01239 -0.01042
O3 -0.02072 0.00128 -0.00770
O4 0.00575 -0.01900 -0.01436
O5 0.00575 0.01900 0.01436
O6 -0.02072 -0.00128 0.00770
O7 0.02072 -0.00128 -0.00770
O8 -0.00575 0.01900 -0.01436
O9 0.02072 0.00128 0.00770
O10 -0.00575 -0.01900 0.01436
O11 -0.00449 -0.01239 0.01042
O12 -0.00449 0.01239 -0.01042
Cu1 0.00038 0.00000 0.00000
Cu2 -0.00094 0.00000 0.00000
Cu3 -0.00038 0.00000 0.00000
Cu4 0.00094 0.00000 0.00000
Cu5 -0.01933 -0.01552 -0.00356
Cu6 -0.01933 0.01552 0.00356
Cu7 0.01933 0.01552 -0.00356
Cu8 0.01933 -0.01552 0.00356
Rb1 0.01485 0.01366 0.01036
Rb2 -0.01485 -0.01366 0.01036
Rb3 -0.01485 0.01366 -0.01036
Rb4 0.01485 -0.01366 -0.01036

strain yy +1%
b1 5×5×4 -0.00000000 136.00000000 136.00000000
b2 5×5×4 -0.00000000 136.00000000 136.00000000
b3 5×5×4 -0.00000000 117.00000000 117.00000000
stress 0.2299 2.8853 0.8532 0.0000 0.0000 0.0000
B1 0.03324 -0.04617 -0.15702
B2 0.03324 0.04617 0.15702
B3 -0.03324 0.04617 -0.15702
B4 -0.03324 -0.04617 0.15702
O1 0.06005 -0.15815 0.18966
O2 0.06005 0.15815 -0.18966
O3 -0.06437 -0.11921 -0.16348
O4 0.00680 -0.12021 0.04943
O5 0.00680 0.12021 -0.04943
O6 -0.06437 0.11921 0.16348
O7 0.06437 0.11921 -0.16348
O8 -0.00680 0.12021 0.04943
O9 0.06437 -0.11921 0.16348
O10 -0.00680 -0.12021 -0.04943
O11 -0.06005 0.15815 0.18966
O12 -0.06005 -0.15815 -0.18966
Cu1 -0.01597 0.00000 0.00000
Cu2 -0.02079 0.00000 0.00000
Cu3 0.01597 0.00000 0.00000
Cu4 0.02079 0.00000 0.00000
Cu5 0.01584 0.00695 0.00847
Cu6 0.01584 -0.00695 -0.00847
Cu7 -0.01584 -0.00695 0.00847
Cu8 -0.01584 0.00695 -0.00847
Rb1 0.00743 -0.02267 0.00837
Rb2 -0.00743 0.02267 0.00837
Rb3 -0.00743 -0.02267 -0.00837
Rb4 0.00743 0.02267 -0.00837

strain yy -1%
b1 5×5×4 -0.00000000 136.00000000 136.00000000
b2 5×5×4 0.00000000 136.00000000 136.00000000
b3 5×5×4 -0.00000000 117.00000000 117.00000000
stress -0.2356 -3.1216 -0.9300 0.0000 0.0000 0.0000
B1 -0.03664 0.04768 0.17720
B2 -0.03664 -0.04768 -0.17720
B3 0.03664 -0.04768 0.17720
B4 0.03664 0.04768 -0.17720
O1 -0.06076 0.15790 -0.20928
O2 -0.06076 -0.15790 0.20928
O3 0.07042 0.11866 0.18368
O4 -0.01056 0.12863 -0.06097
O5 -0.01056 -0.12863 0.06097
O6 0.07042 -0.11866 -0.18368
O7 -0.07042 -0.11866 0.18368
O8 0.01056 -0.12863 -0.06097
O9 -0.07042 0.11866 -0.18368
O10 0.01056 0.12863 0.06097
O11 0.06076 -0.15790 -0.20928
O12 0.06076 0.15790 0.20928
Cu1 0.01529 0.00000 0.00000
Cu2 0.02429 0.00000 0.00000
Cu3 -0.01529 0.00000 0.00000
Cu4 -0.02429 0.00000 0.00000
Cu5 -0.02141 -0.00810 -0.00843
Cu6 -0.02141 0.00810 0.00843
Cu7 0.02141 0.00810 -0.00843
Cu8 0.02141 -0.00810 0.00843
Rb1 -0.00866 0.02456 -0.00869
Rb2 0.00866 -0.02456 -0.00869
Rb3 0.00866 0.02456 0.00869
Rb4 -0.00866 -0.02456 0.00869

strain zz +1%
b1 5×5×4 0.00000000 136.00000000 136.00000000
b2 5×5×4 -0.00000000 136.00000000 136.00000000
b3 5×5×4 0.00000000 117.00000000 117.00000000
stress 0.2193 0.8560 2.5475 0.0000 0.0000 0.0000
B1 -0.02087 0.02177 0.20325
B2 -0.02087 -0.02177 -0.20325
B3 0.02087 -0.02177 0.20325
B4 0.02087 0.02177 -0.20325
O1 0.03613 -0.08446 0.14295
O2 0.03613 0.08446 -0.14295
O3 0.00390 -0.02110 0.04395
O4 -0.06273 -0.05485 -0.46230
O5 -0.06273 0.05485 0.46230
O6 0.00390 0.02110 -0.04395
O7 -0.00390 0.02110 0.04395
O8 0.06273 0.05485 -0.46230
O9 -0.00390 -0.02110 -0.04395
O10 0.06273 -0.05485 0.46230
O11 -0.03613 0.08446 0.14295
O12 -0.03613 -0.08446 -0.14295
Cu1 -0.00585 0.00000 0.00000
Cu2 -0.00878 0.00000 0.00000
Cu3 0.00585 0.00000 0.00000
Cu4 0.00878 0.00000 0.00000
Cu5 0.00500 -0.00997 -0.01275
Cu6 0.00500 0.00997 0.01275
Cu7 -0.00500 0.00997 -0.01275
Cu8 -0.00500 -0.00997 0.01275
Rb1 0.00280 -0.01379 -0.00215
Rb2 -0.00280 0.01379 -0.00215
Rb3 -0.00280 -0.01379 0.00215
Rb4 0.00280 0.01379 0.00215

strain zz -1%
b1 5×5×4 -0.00000000 136.00000000 136.00000000
b2 5×5×4 0.00000000 136.00000000 136.00000000
b3 5×5×4 -0.00000000 117.00000000 117.00000000
stress -0.2216 -0.9264 -2.7485 0.0000 0.0000 0.0000
B1 0.02662 -0.02450 -0.24058
B2 0.02662 0.02450 0.24058
B3 -0.02662 0.02450 -0.24058
B4 -0.02662 -0.02450 0.24058
O1 -0.03487 0.08564 -0.14536
O2 -0.03487 -0.08564 0.14536
O3 -0.00645 0.01733 -0.06514
O4 0.06760 0.05766 0.50525
O5 0.06760 -0.05766 -0.50525
O6 -0.00645 -0.01733 0.06514
O7 0.00645 -0.01733 -0.06514
O8 -0.06760 -0.05766 0.50525
O9 0.00645 0.01733 0.06514
O10 -0.06760 0.05766 -0.50525
O11 0.03487 -0.08564 -0.14536
O12 0.03487 0.08564 0.14536
Cu1 0.01040 0.00000 0.00000
Cu2 0.01075 0.00000 0.00000
Cu3 -0.01040 0.00000 0.00000
Cu4 -0.01075 0.00000 0.00000
Cu5 -0.00703 0.01028 0.01303
Cu6 -0.00703 -0.01028 -0.01303
Cu7 0.00703 -0.01028 0.01303
Cu8 0.00703 0.01028 -0.01303
Rb1 -0.00352 0.01467 0.00283
Rb2 0.00352 -0.01467 0.00283
Rb3 0.00352 0.01467 -0.00283
Rb4 -0.00352 -0.01467 -0.00283

strain yz +2%
b1 5×5×4 -0.00803800 136.00000000 135.99196200
b2 5×5×4 -0.00803800 136.00000000 135.99196200
b3 5×5×4 0.00000000 117.00000000 117.00000000
stress -0.0007 -0.0858 -0.0514 1.8279 0.0000 0.0000
B1 0.07379 -0.33098 0.05883
B2 0.07379 0.33098 -0.05883
B3 0.07665 -0.32946 -0.02961
B4 0.07665 0.32946 0.02961
O1 -0.13713 0.43911 -0.21079
O2 -0.13713 -0.43911 0.21079
O3 -0.00361 -0.40685 -0.11873
O4 0.03600 0.05233 -0.12881
O5 0.03600 -0.05233 0.12881
O6 -0.00361 0.40685 0.11873
O7 -0.00635 -0.41678 0.14122
O8 0.03895 0.02867 0.11912
O9 -0.00635 0.41678 -0.14122
O10 0.03895 -0.02867 -0.11912
O11 -0.13250 0.43076 0.19090
O12 -0.13250 -0.43076 -0.19090
Cu1 0.00378 0.00000 0.00000
Cu2 0.02593 0.00000 0.00000
Cu3 0.00318 0.00000 0.00000
Cu4 0.01978 0.00000 0.00000
Cu5 0.00294 -0.00025 0.03480
Cu6 0.00294 0.00025 -0.03480
Cu7 0.00648 -0.00105 -0.03346
Cu8 0.00648 0.00105 0.03346
Rb1 0.00889 0.01886 -0.02589
Rb2 0.00957 0.01613 0.02561
Rb3 0.00957 -0.01613 -0.02561
Rb4 0.00889 -0.01886 0.02589

strain yz -2%
b1 5×5×4 0.00803800 136.00000000 136.00803800
b2 5×5×4 0.00803800 136.00000000 136.00803800
b3 5×5×4 0.00000000 117.00000000 117.00000000
stress -0.0007 -0.0858 -0.0514 -1.8279 0.0000 0.0000
B1 -0.07665 0.32946 -0.02961
B2 -0.07665 -0.32946 0.02961
B3 -0.07379 0.33098 0.05883
B4 -0.07379 -0.33098 -0.05883
O1 0.13250 -0.43076 0.19090
O2 0.13250 0.43076 -0.19090
O3 0.00635 0.41678 0.14122
O4 -0.03895 -0.02867 0.11912
O5 -0.03895 0.02867 -0.11912
O6 0.00635 -0.41678 -0.14122
O7 0.00361 0.40685 -0.11873
O8 -0.03600 -0.05233 -0.12881
O9 0.00361 -0.40685 0.11873
O10 -0.03600 0.05233 0.12881
O11 0.13713 -0.43910 -0.21079
O12 0.13713 0.43910 0.21079
Cu1 -0.00318 0.00000 0.00000
Cu2 -0.01978 0.00000 0.00000
Cu3 -0.00378 0.00000 0.00000
Cu4 -0.02593 0.00000 0.00000
Cu5 -0.00648 0.00105 -0.03346
Cu6 -0.00648 -0.00105 0.03346
Cu7 -0.00294 0.00025 0.03480
Cu8 -0.00294 -0.00025 -0.03480
Rb1 -0.00957 -0.01613 0.02561
Rb2 -0.00889 -0.01886 -0.02589
Rb3 -0.00889 0.01886 0.02589
Rb4 -0.00957 0.01613 -0.02561

strain xz +2%
b1 5×5×4 0.00314870 136.00000000 136.00314870
b2 5×5×4 -0.00314870 136.00000000 135.99685130
b3 5×5×4 0.00000000 117.00000000 117.00000000
stress -0.0074 -0.0137 -0.0104 0.0000 0.4023 0.0000
B1 -0.00401 0.07994 -0.05814
B2 0.00064 0.07771 -0.05980
B3 -0.00064 0.07771 0.05980
B4 0.00401 0.07994 0.05814
O1 -0.01316 -0.14424 0.07899
O2 0.01807 -0.14227 0.07353
O3 -0.00421 -0.00986 0.03915
O4 0.00481 0.02956 -0.13699
O5 -0.00758 0.03177 -0.13205
O6 0.00355 -0.00758 0.03783
O7 -0.00355 -0.00758 -0.03783
O8 0.00758 0.03177 0.13205
O9 0.00421 -0.00986 -0.03915
O10 -0.00481 0.02956 0.13699
O11 -0.01807 -0.14227 -0.07353
O12 0.01316 -0.14424 -0.07899
Cu1 -0.00128 -0.01789 -0.10262
Cu2 -0.00038 0.04429 -0.04861
Cu3 0.00128 -0.01789 0.10262
Cu4 0.00038 0.04429 0.04861
Cu5 0.00333 0.01924 0.02348
Cu6 -0.00676 0.02187 0.02316
Cu7 0.00676 0.02187 -0.02316
Cu8 -0.00333 0.01924 -0.02348
Rb1 -0.01551 0.01029 0.00499
Rb2 -0.01614 0.00717 -0.00317
Rb3 0.01551 0.01029 -0.00499
Rb4 0.01614 0.00717 0.00317

strain xz -2%
b1 5×5×4 -0.00314876 136.00000000 135.99685124
b2 5×5×4 0.00314876 136.00000000 136.00314876
b3 5×5×4 0.00000000 117.00000000 117.00000000
stress -0.0074 -0.0138 -0.0104 0.0000 -0.4023 0.0000
B1 0.00064 -0.07771 0.05980
B2 -0.00401 -0.07994 0.05814
B3 0.00401 -0.07994 -0.05814
B4 -0.00064 -0.07771 -0.05980
O1 0.01807 0.14227 -0.07353
O2 -0.01316 0.14424 -0.07899
O3 0.00355 0.00758 -0.03783
O4 -0.00758 -0.03177 0.13205
O5 0.00481 -0.02956 0.13700
O6 -0.00420 0.00986 -0.03915
O7 0.00420 0.00986 0.03915
O8 -0.00481 -0.02956 -0.13700
O9 -0.00355 0.00758 0.03783
O10 0.00758 -0.03177 -0.13205
O11 0.01316 0.14424 0.07899
O12 -0.01807 0.14227 0.07353
Cu1 -0.00128 0.01789 0.10262
Cu2 -0.00038 -0.04429 0.04861
Cu3 0.00128 0.01789 -0.10262
Cu4 0.00038 -0.04429 -0.04861
Cu5 -0.00676 -0.02187 -0.02316
Cu6 0.00332 -0.01924 -0.02349
Cu7 -0.00332 -0.01924 0.02349
Cu8 0.00676 -0.02187 0.02316
Rb1 0.01614 -0.00717 -0.00317
Rb2 0.01551 -0.01029 0.00499
Rb3 -0.01614 -0.00717 0.00317
Rb4 -0.01551 -0.01029 -0.00499

strain xy +2%
b1 5×5×4 0.00000000 136.00000000 136.00000000
b2 5×5×4 -0.00000000 136.00000000 136.00000000
b3 5×5×4 -0.00203361 117.00000000 116.99796639
stress 0.0007 -0.0162 -0.0085 0.0000 0.0000 0.4014
B1 -0.04736 0.07256 0.08280
B2 0.04794 0.06730 0.07868
B3 0.04736 -0.07256 0.08280
B4 -0.04794 -0.06730 0.07868
O1 -0.03983 0.11911 -0.13499
O2 0.04314 0.11900 -0.13117
O3 -0.01781 -0.13203 -0.00693
O4 0.03564 0.03004 0.01352
O5 -0.03875 0.03352 0.01765
O6 0.01469 -0.13130 -0.00722
O7 0.01781 0.13203 -0.00693
O8 -0.03564 -0.03004 0.01352
O9 -0.01469 0.13130 -0.00722
O10 0.03875 -0.03352 0.01765
O11 0.03983 -0.11911 -0.13499
O12 -0.04314 -0.11900 -0.13117
Cu1 0.00075 -0.01774 -0.01261
Cu2 0.00089 -0.07433 0.04341
Cu3 -0.00075 0.01774 -0.01261
Cu4 -0.00089 0.07433 0.04341
Cu5 0.02679 0.06376 0.01870
Cu6 -0.02767 0.06835 0.01923
Cu7 -0.02679 -0.06376 0.01870
Cu8 0.02767 -0.06835 0.01923
Rb1 -0.01076 0.02335 0.00890
Rb2 0.01076 -0.02335 0.00890
Rb3 -0.00992 -0.02037 0.01003
Rb4 0.00992 0.02037 0.01003

strain xy -2%
b1 5×5×4 -0.00000000 136.00000000 136.00000000
b2 5×5×4 -0.00000000 136.00000000 136.00000000
b3 5×5×4 0.00203361 117.00000000 117.00203361
stress 0.0007 -0.0162 -0.0085 0.0000 0.0000 -0.4014
B1 0.04794 -0.06730 -0.07868
B2 -0.04736 -0.07256 -0.08280
B3 -0.04794 0.06730 -0.07868
B4 0.04736 0.07256 -0.08280
O1 0.04314 -0.11900 0.13117
O2 -0.03983 -0.11911 0.13499
O3 0.01469 0.13130 0.00721
O4 -0.03875 -0.03352 -0.01765
O5 0.03564 -0.03004 -0.01352
O6 -0.01781 0.13203 0.00694
O7 -0.01469 -0.13130 0.00721
O8 0.03875 0.03352 -0.01765
O9 0.01781 -0.13203 0.00694
O10 -0.03564 0.03004 -0.01352
O11 -0.04314 0.11900 0.13117
O12 0.03983 0.11911 0.13499
Cu1 0.00075 0.01774 0.01261
Cu2 0.00089 0.07433 -0.04341
Cu3 -0.00075 -0.01774 0.01261
Cu4 -0.00089 -0.07433 -0.04341
Cu5 -0.02767 -0.06835 -0.01923
Cu6 0.02679 -0.06376 -0.01870
Cu7 0.02767 0.06835 -0.01923
Cu8 -0.02679 0.06376 -0.01870
Rb1 0.00992 -0.02037 -0.01003
Rb2 -0.00992 0.02037 -0.01003
Rb3 0.01076 0.02335 -0.00890
Rb4 -0.01076 -0.02335 -0.00890
```

A change of one cycle is a polarisation of one electron's charge times that vector over the volume. For the strain yz the phases change by -0.01608, -0.01608, 0.00000 over 4%. Multiplying by the unstrained vectors, dividing by 447.55 Å³ and by the strain, and taking 1 e/Å² as 16.022 C/m² gives -0.114, 0.000, 0.000 C/m² along x, y and z. Here and below a 3×6 matrix has the polarisation along x, y and z as rows and the strains xx, yy, zz, yz, xz and xy as columns. With the atoms held, and averaged over the symmetry, the piezoelectric tensor e in C/m² is:

```
 0.000   0.000   0.000  -0.114   0.000   0.000
 0.000   0.000   0.000   0.000  -0.064   0.000
 0.000   0.000   0.000   0.000   0.000  -0.036
```

Real atoms don't stay put. The strain's forces on them, Λ, shift them by Φ⁻¹Λ, where Φ is the force constants, and the Born charges turn those shifts into a polarisation. The shifts, in Å for a strain of 1, are the following for one atom of each site, along x, y and z:

| Site | xx | yy | zz | yz | xz | xy |
| --- | --- | --- | --- | --- | --- | --- |
| B1 | -1.36 -0.30 0.03 | -1.89 -1.10 1.26 | 1.00 1.85 -1.05 | -0.08 0.54 0.81 | -0.27 -0.01 0.40 | -0.62 0.07 -0.04 |
| O1 | 2.60 0.47 -0.22 | 4.02 2.11 3.57 | 0.18 -1.19 -0.10 | -0.10 0.84 -1.31 | -1.52 -0.37 -0.04 | 0.27 0.04 -0.23 |
| O3 | 0.36 -0.12 -0.06 | -7.53 -1.65 0.02 | 0.04 1.50 1.01 | -0.13 -0.92 0.29 | 0.43 -0.15 -0.39 | -0.66 -0.35 0.14 |
| O4 | 0.76 0.25 0.10 | 6.62 -0.70 0.66 | -2.69 -2.39 -2.10 | -0.02 0.25 -0.78 | 0.98 0.41 -0.70 | 0.90 0.05 -0.07 |
| Cu1 | -0.46 0.00 0.00 | -7.07 0.00 0.00 | -0.38 0.00 0.00 | 0.29 0.00 0.00 | 0.00 -0.10 -0.53 | 0.00 -0.45 0.07 |
| Cu2 | -0.01 0.00 0.00 | 4.19 0.00 0.00 | -2.53 0.00 0.00 | -0.06 0.00 0.00 | 0.00 0.37 -0.73 | 0.00 -0.25 -0.04 |
| Cu5 | 3.33 -0.37 -0.01 | 9.43 -2.26 -2.23 | 0.63 1.36 -0.67 | -0.13 -0.05 0.96 | 0.64 -0.17 0.29 | -0.13 0.25 0.04 |
| Rb1 | -0.68 -1.57 -3.16 | -3.00 -3.50 -7.88 | 0.37 -3.15 0.66 | 0.35 0.88 -0.27 | 0.04 0.16 0.12 | -0.17 0.35 0.13 |

They add this to e, in C/m²:

```
0.000  0.000  0.000  0.203  0.000  0.000
0.000  0.000  0.000  0.000  0.080  0.000
0.000  0.000  0.000  0.000  0.000  0.075
```

So the whole tensor is:

```
0.000  0.000  0.000  0.088  0.000  0.000
0.000  0.000  0.000  0.000  0.016  0.000
0.000  0.000  0.000  0.000  0.000  0.039
```

Its largest entry has a size of 0.09 ± 0.01 C/m². Worked out again, it changes by 0.001 with every frequency raised by 0.15%, as the tests moved the first frozen mode, with its noise added in quadrature; by 0.007 with the Born charges raised by the program's estimate of their error. In quadrature those give 0.007. With the field's response in HSE06 instead it is 0.08 C/m², which the error bar leaves out.

The same shifts lower the elastic constants by ΛᵀΦ⁻¹Λ/V, from a mean of 202.9 GPa for C₁₁, C₂₂ and C₃₃ with the atoms held to 68.4. At zero field, in GPa, they are:

```
27.6  16.1  22.9   0.0   0.0   0.0
16.1  97.5  55.4   0.0   0.0   0.0
22.9  55.4  80.1   0.0   0.0   0.0
 0.0   0.0   0.0  20.1   0.0   0.0
 0.0   0.0   0.0   0.0   5.2   0.0
 0.0   0.0   0.0   0.0   0.0   7.0
```

The response to a stress is d = e C⁻¹, in pC/N:

```
0.00  0.00  0.00  4.40  0.00  0.00
0.00  0.00  0.00  0.00  3.15  0.00
0.00  0.00  0.00  0.00  0.00  5.55
```

Over all directions, the largest longitudinal coefficient, the charge on two faces for a force across them, is 2.5 ± 0.3 pC/N, along (-0.59, -0.57, 0.57). Worked out again, it changes by 0.06 with every frequency raised by 0.15%, as the tests moved the first frozen mode, with its noise added in quadrature; by 0.25 with the Born charges raised by the program's estimate of their error. In quadrature those give 0.25. With the field's response in HSE06 instead it is 2.4 pC/N, which the error bar leaves out. The strained cells' mesh, cutoff and step weren't tested, and aren't in these error bars. In Kelvin's form, which doubles the shear constants, the lowest eigenvalue of the elastic constants is 10.4 GPa.

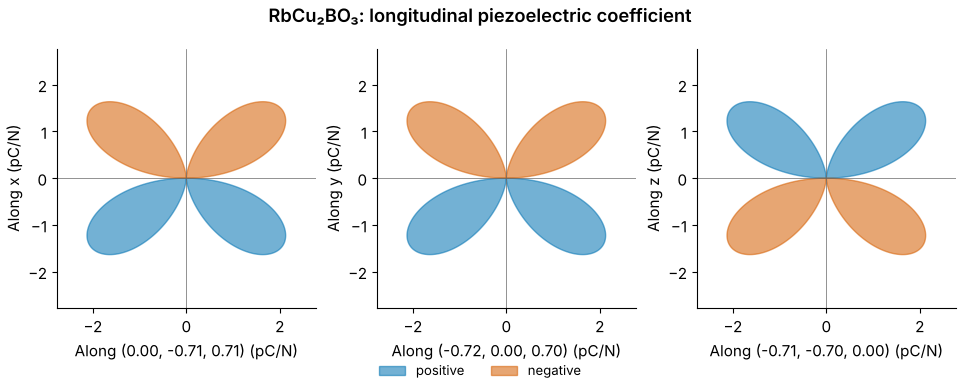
The longitudinal piezoelectric coefficient of polymorph S3 of RbCu2BO3 in three planes through its best direction and a Cartesian axis, as it has almost none in the Cartesian planes. The distance from the centre is its size along that direction, and the colour its sign. A plane that looks empty has almost none.

## Polarisation

The point group 222 isn't polar, so there is no spontaneous polarisation.

## Second harmonics

Third-order perturbation theory in r²SCAN gives the electrons' static second-order susceptibility, half of which is the second-harmonic tensor. In pm/V, with the harmonic's polarisation as rows and the pump's pairs xx, yy, zz, yz, xz and xy as columns, it returned the susceptibility:

```
0.0000  0.0000  0.0000  2.9535  0.0000  0.0000
0.0000  0.0000  0.0000  0.0000  2.9535  0.0000
0.0000  0.0000  0.0000  0.0000  0.0000  2.9535
```

Halved and averaged over the symmetry, that is:

```
0.000  0.000  0.000  1.477  0.000  0.000
0.000  0.000  0.000  0.000  1.477  0.000
0.000  0.000  0.000  0.000  0.000  1.477
```

The largest static second-harmonic coefficient is d₁₄ = 1.48 ± 0.07 pm/V, and the root mean square for a powder is 1.25. That error bar is the program's own bound. These are the limits at long wavelength. The indices' dispersion, which decides whether the phases can be matched, isn't included.

The error bars are numerical, and rounded up. They leave out the functional's own error, which is usually the larger, and all effects of temperature.

```
Our DFT code, r²SCAN+rVV10, the stress and forces of a strained cell: 28 atoms (C222_1 at rest), 5×5×4 k-points, 500 eV, 13 s (median of 12 runs) on one NVIDIA H100 GPU
```

## Limits

All values are at 0 K, for a single domain.
